# Carrier masses and polarons: K6CaPbSe4O12F2, polymorph F1

The bands are VASP's, in r²SCAN, with a Hubbard U where the polymorph has one.

The nominal charges in K6CaPbSe4O12F2 are K +1, Ca +2, Pb +2, Se +4, O -2 and F -1.

## Carrier masses and polarons of K6CaPbSe4O12F2 (F1)

The values are those of one ordering, F1-1, which stands for 97% of the polymorph at 300 K. The other orderings are left out, and so is the scattering by disorder. The share of F1-1 includes that of F1-3, which relaxed to nearly the same energy, volume and gap.

### The bands

The cell, in Å, is the one relaxed in r²SCAN+rVV10, with 52 atoms. Tensors below are in its Cartesian frame, directions in square brackets are the nearest short multiples of its vectors, within 8°, and k-points are fractions of its reciprocal vectors.

```
    7.3455     0.0099     0.0256
    2.2514     8.4293    -0.0007
    2.3842     2.7764    14.2551
```

The density was found in r²SCAN without spin–orbit coupling, in VASP, with plane waves to 500 eV on a 4×3×2 mesh. rVV10, which serves the forces, is left out.

VASP printed these iterations, with the energy, its change and the residuals:

```
       N       E                     dE             d eps       ncg     rms          rms(c)
DAV:   1    -0.603753233768E+03   -0.60375E+03   -0.77931E+00  9000   0.139E+01    0.286E+00
DAV:   2    -0.603727720388E+03    0.25513E-01   -0.74814E-01 11120   0.432E+00    0.188E+00
DAV:   3    -0.603719364398E+03    0.83560E-02   -0.11004E-01 11890   0.130E+00    0.119E+00
DAV:   4    -0.603719763525E+03   -0.39913E-03   -0.17802E-02 11940   0.722E-01    0.440E-01
DAV:   5    -0.603717834513E+03    0.19290E-02   -0.63607E-03 11370   0.365E-01    0.190E-01
DAV:   6    -0.603718253211E+03   -0.41870E-03   -0.43371E-03 10950   0.245E-01    0.136E-01
DAV:   7    -0.603718152260E+03    0.10095E-03   -0.51863E-04  7870   0.136E-01    0.587E-02
DAV:   8    -0.603718086746E+03    0.65514E-04   -0.35813E-04  7000   0.779E-02    0.153E-02
DAV:   9    -0.603718049565E+03    0.37181E-04   -0.76338E-05  5040   0.669E-02    0.843E-03
DAV:  10    -0.603718053385E+03   -0.38196E-05   -0.32183E-05  4950   0.385E-02
   1 F= -.60371805E+03 E0= -.60371805E+03  d E =-.780828-144
```

Transport needs the bands' slopes within a few kT of each edge, which a uniform mesh smooths over where a valley is narrow. So the levels were found on a 6×6×4 mesh. No band bends sharply enough near an edge to need a finer spacing there. The mesh has 76 distinct k-points. 25 valence and 11 conduction bands come within 1.2 eV of the edges, and BoltzTraP2 fitted each by a Fourier series that reaches 105 Å in real space. The density, the levels and the fit took 3321 s on 60 CPUs (Intel Xeon).

These are the levels in eV that VASP returned at those k-points, beginning with the nearest to either edge. V1 is the highest valence level and C1 the lowest conduction level.

| k | V3 | V2 | V1 | C1 | C2 | C3 |
| --- | --- | --- | --- | --- | --- | --- |
| (0, 0.5, 0.5) | 1.6827 | 1.7335 | 1.8443 | 6.3652 | 6.5523 | 6.7430 |
| (0.5, 0.5, 0) | 1.7044 | 1.7859 | 1.9184 | 6.5845 | 6.7768 | 6.7925 |
| (0, 0.5, 0.25) | 1.6805 | 1.7302 | 1.8344 | 6.3682 | 6.5461 | 6.7537 |
| (0.5, 0.5, 0.25) | 1.7032 | 1.7981 | 1.9145 | 6.6246 | 6.7688 | 6.7897 |
| (0, 0.5, 0) | 1.6806 | 1.7241 | 1.8247 | 6.3710 | 6.5418 | 6.7622 |
| (0.5, 0.5, 0.5) | 1.7018 | 1.8100 | 1.9101 | 6.7059 | 6.7337 | 6.7761 |
| (0.5, 0.333, 0) | 1.7202 | 1.7855 | 1.9078 | 6.5808 | 6.7961 | 6.8082 |
| (0.5, 0.333, −0.25) | 1.7161 | 1.7961 | 1.9053 | 6.6299 | 6.7776 | 6.8068 |
| (0.5, 0.333, 0.25) | 1.7117 | 1.7975 | 1.9043 | 6.6145 | 6.7928 | 6.8066 |
| (0.5, 0.333, 0.5) | 1.7086 | 1.8075 | 1.9013 | 6.6989 | 6.7493 | 6.7980 |
| (0, 0.333, 0.5) | 1.6629 | 1.7384 | 1.8336 | 6.3833 | 6.5408 | 6.7430 |
| (0.333, 0.333, −0.25) | 1.6966 | 1.7249 | 1.8970 | 6.5291 | 6.6765 | 6.7443 |
| (0, 0.333, −0.25) | 1.6684 | 1.7299 | 1.8267 | 6.3894 | 6.5303 | 6.7544 |
| (0, 0.333, 0.25) | 1.6629 | 1.7386 | 1.8202 | 6.3905 | 6.5314 | 6.7572 |
| (0.333, 0.5, −0.25) | 1.6789 | 1.7422 | 1.8926 | 6.5183 | 6.6693 | 6.7524 |
| (0.333, 0.333, 0) | 1.7043 | 1.7129 | 1.8891 | 6.5334 | 6.6933 | 6.7814 |
| (0, 0.333, 0) | 1.6672 | 1.7289 | 1.8136 | 6.3969 | 6.5226 | 6.7650 |
| (0.333, 0.5, 0) | 1.7003 | 1.7106 | 1.8858 | 6.5224 | 6.6897 | 6.7976 |
| (0.333, 0.333, 0.5) | 1.6998 | 1.7524 | 1.8850 | 6.5340 | 6.6821 | 6.7669 |
| (0.167, 0.5, 0.25) | 1.6726 | 1.7435 | 1.8341 | 6.3989 | 6.6150 | 6.7469 |
| (0.5, 0.167, 0) | 1.7321 | 1.7957 | 1.8800 | 6.5746 | 6.8131 | 6.8581 |
| (0.5, 0.167, −0.25) | 1.7385 | 1.7975 | 1.8799 | 6.6243 | 6.8097 | 6.8368 |
| (0.333, 0.5, 0.5) | 1.6738 | 1.7713 | 1.8797 | 6.5225 | 6.6840 | 6.7566 |
| (0.5, 0.167, 0.25) | 1.7269 | 1.8029 | 1.8783 | 6.6118 | 6.8124 | 6.8514 |
| (0.5, 0.167, 0.5) | 1.7330 | 1.8055 | 1.8781 | 6.6996 | 6.7604 | 6.8431 |
| (0.333, 0.167, −0.25) | 1.6954 | 1.7343 | 1.8766 | 6.5424 | 6.7045 | 6.7439 |
| (0.167, 0.5, 0) | 1.6792 | 1.7132 | 1.8419 | 6.4075 | 6.6152 | 6.7494 |
| (0.167, 0.5, 0.5) | 1.6725 | 1.7482 | 1.8499 | 6.4075 | 6.5931 | 6.7172 |
| (0.333, 0.333, 0.25) | 1.7049 | 1.7497 | 1.8755 | 6.5333 | 6.7501 | 6.7641 |
| (0.333, 0.5, 0.25) | 1.6802 | 1.7617 | 1.8714 | 6.5226 | 6.7478 | 6.7670 |
| (0.167, 0.333, 0.25) | 1.6686 | 1.7402 | 1.8352 | 6.4125 | 6.5994 | 6.7609 |
| (0.333, 0.167, 0) | 1.6994 | 1.7303 | 1.8683 | 6.5600 | 6.7060 | 6.7891 |
| (0.333, 0.167, 0.5) | 1.7128 | 1.7430 | 1.8671 | 6.5548 | 6.6904 | 6.7785 |
| (0.333, −0.333, −0.25) | 1.6649 | 1.7606 | 1.8666 | 6.5252 | 6.6852 | 6.7589 |
| (0.167, 0.5, −0.25) | 1.6787 | 1.7253 | 1.8553 | 6.4172 | 6.5931 | 6.7155 |
| (0.167, 0.333, 0.5) | 1.6655 | 1.7441 | 1.8516 | 6.4190 | 6.5825 | 6.7262 |
| (0.167, −0.333, 0.25) | 1.6719 | 1.7424 | 1.8136 | 6.4224 | 6.6095 | 6.7500 |
| (0.333, −0.333, 0) | 1.7105 | 1.7279 | 1.8602 | 6.5389 | 6.7004 | 6.8063 |
| (0.5, 0, 0.5) | 1.7452 | 1.8103 | 1.8598 | 6.7028 | 6.7623 | 6.8686 |
| (0.5, 0, 0.25) | 1.7404 | 1.8109 | 1.8585 | 6.6167 | 6.8178 | 6.8705 |
| (0, 0.167, 0.5) | 1.6769 | 1.7382 | 1.8048 | 6.4252 | 6.5119 | 6.7573 |
| (0.167, 0.333, −0.25) | 1.6632 | 1.7252 | 1.8577 | 6.4345 | 6.5765 | 6.7195 |
| (0.167, 0.333, 0) | 1.6652 | 1.7170 | 1.8435 | 6.4261 | 6.5935 | 6.7586 |
| (0.333, 0.167, 0.25) | 1.7192 | 1.7389 | 1.8574 | 6.5663 | 6.7455 | 6.7719 |
| (0.5, 0, 0) | 1.7358 | 1.8113 | 1.8571 | 6.5725 | 6.8120 | 6.8987 |
| (0.333, −0.333, 0.5) | 1.6602 | 1.7800 | 1.8561 | 6.5343 | 6.6978 | 6.7648 |
| (0.167, −0.333, 0) | 1.6696 | 1.7206 | 1.8181 | 6.4305 | 6.6147 | 6.7584 |
| (0.167, −0.333, 0.5) | 1.6598 | 1.7495 | 1.8283 | 6.4307 | 6.5879 | 6.7199 |
| (0, 0.167, −0.25) | 1.6763 | 1.7303 | 1.8002 | 6.4344 | 6.5033 | 6.7683 |
| (0.333, −0.333, 0.25) | 1.6883 | 1.7641 | 1.8488 | 6.5433 | 6.7579 | 6.7785 |
| (0, 0.167, 0.25) | 1.6904 | 1.7366 | 1.7888 | 6.4396 | 6.4955 | 6.7698 |
| (0.167, −0.333, −0.25) | 1.6547 | 1.7342 | 1.8305 | 6.4399 | 6.5926 | 6.7219 |
| (0.333, 0, −0.25) | 1.6981 | 1.7635 | 1.8399 | 6.5405 | 6.7349 | 6.7563 |
| (0.167, 0.167, −0.25) | 1.6597 | 1.7253 | 1.8357 | 6.4810 | 6.5528 | 6.7282 |
| (0.333, 0, 0.5) | 1.7159 | 1.7633 | 1.8343 | 6.5557 | 6.7138 | 6.7912 |
| (0, 0, 0.5) | 1.7071 | 1.7346 | 1.7811 | 6.4517 | 6.4941 | 6.7727 |
| (0.333, 0, 0) | 1.7058 | 1.7571 | 1.8313 | 6.5686 | 6.7275 | 6.8043 |
| (0.333, −0.167, −0.25) | 1.6915 | 1.7766 | 1.8313 | 6.5346 | 6.7203 | 6.7630 |
| (0, 0.167, 0) | 1.6892 | 1.7279 | 1.7847 | 6.4528 | 6.4853 | 6.7585 |
| (0.167, 0.167, 0.5) | 1.6700 | 1.7345 | 1.8306 | 6.4601 | 6.5598 | 6.7348 |
| (0.167, 0.167, 0.25) | 1.6881 | 1.7267 | 1.8145 | 6.4544 | 6.5760 | 6.7539 |
| (0.167, −0.167, 0.25) | 1.6937 | 1.7351 | 1.7841 | 6.4560 | 6.5958 | 6.7489 |
| (0.333, −0.167, 0.5) | 1.7003 | 1.7809 | 1.8266 | 6.5483 | 6.7210 | 6.7800 |
| (0, 0, 0.25) | 1.7133 | 1.7302 | 1.7704 | 6.4574 | 6.4900 | 6.7711 |
| (0.333, 0, 0.25) | 1.7306 | 1.7502 | 1.8251 | 6.5806 | 6.7514 | 6.7923 |
| (0, 0, 0) | 1.7229 | 1.7255 | 1.7567 | 6.4593 | 6.4927 | 6.7311 |
| (0.333, −0.167, 0) | 1.7156 | 1.7594 | 1.8241 | 6.5597 | 6.7214 | 6.8090 |
| (0.167, 0.167, 0) | 1.6782 | 1.7173 | 1.8214 | 6.4716 | 6.5715 | 6.7581 |
| (0.167, −0.167, 0.5) | 1.6725 | 1.7505 | 1.7956 | 6.4630 | 6.5742 | 6.7247 |
| (0.333, −0.167, 0.25) | 1.7255 | 1.7611 | 1.8193 | 6.5696 | 6.7640 | 6.7938 |
| (0.167, −0.167, 0) | 1.6924 | 1.7246 | 1.7831 | 6.4669 | 6.5998 | 6.7613 |
| (0.167, 0, 0.25) | 1.7109 | 1.7208 | 1.7828 | 6.4729 | 6.5796 | 6.7406 |
| (0.167, −0.167, −0.25) | 1.6699 | 1.7439 | 1.7932 | 6.4764 | 6.5749 | 6.7316 |
| (0.167, 0, 0.5) | 1.6925 | 1.7379 | 1.7968 | 6.4804 | 6.5568 | 6.7308 |
| (0.167, 0, 0) | 1.6917 | 1.7304 | 1.7831 | 6.4864 | 6.5814 | 6.7454 |
| (0.167, 0, −0.25) | 1.6844 | 1.7369 | 1.7972 | 6.4989 | 6.5528 | 6.7333 |

BoltzTraP2 returned 1.9184 eV for the valence band's top and 6.3653 eV for the conduction band's bottom. Their difference is a gap of 4.447 eV, against 4.443 eV in the run that relaxed the cell, which had rVV10 and other settings. A semilocal gap is too narrow, and a hybrid functional widens it by mixing in exact exchange. In separate runs in our DFT code, the dielectric-dependent hybrid of r²SCAN made this state's gap 2.526 eV wider than r²SCAN did, so for transport the two sides were moved that much further apart. That matters only for carriers that heat excites across it, and leaves the masses as they are.

A series can swing between its points, so 40 further k-points beside the edges were calculated and kept out of the fit:

| k | V1 calculated | V1 fitted | C1 calculated | C1 fitted |
| --- | --- | --- | --- | --- |
| (0.005, 0.322, 0.489) | 1.8322 | 1.8321 | 6.3856 | 6.3858 |
| (−0.026, 0.325, −0.472) | 1.8308 | 1.8304 | 6.3871 | 6.3877 |
| (−0.016, 0.365, 0.429) | 1.8348 | 1.8347 | 6.3794 | 6.3795 |
| (−0.068, 0.392, −0.443) | 1.8356 | 1.8356 | 6.3813 | 6.3839 |
| (0.005, 0.322, −0.261) | 1.8268 | 1.8268 | 6.3921 | 6.3920 |
| (−0.026, 0.325, −0.222) | 1.8199 | 1.8199 | 6.3923 | 6.3926 |
| (−0.016, 0.365, −0.321) | 1.8318 | 1.8316 | 6.3800 | 6.3806 |
| (−0.068, 0.392, −0.193) | 1.8213 | 1.8216 | 6.3821 | 6.3831 |
| (0.005, 0.488, −0.011) | 1.8248 | 1.8248 | 6.3712 | 6.3711 |
| (−0.026, 0.491, 0.028) | 1.8255 | 1.8256 | 6.3722 | 6.3719 |
| (−0.016, −0.468, −0.071) | 1.8248 | 1.8249 | 6.3715 | 6.3715 |
| (−0.068, −0.441, 0.057) | 1.8315 | 1.8312 | 6.3811 | 6.3799 |
| (0.005, 0.488, 0.239) | 1.8331 | 1.8331 | 6.3682 | 6.3683 |
| (−0.026, 0.491, 0.278) | 1.8380 | 1.8381 | 6.3705 | 6.3701 |
| (−0.016, −0.468, 0.179) | 1.8320 | 1.8319 | 6.3715 | 6.3711 |
| (−0.068, −0.441, 0.307) | 1.8453 | 1.8452 | 6.3797 | 6.3798 |
| (0.005, 0.488, 0.489) | 1.8442 | 1.8442 | 6.3653 | 6.3653 |
| (−0.026, 0.491, −0.472) | 1.8438 | 1.8438 | 6.3661 | 6.3667 |
| (−0.016, −0.468, 0.429) | 1.8440 | 1.8440 | 6.3668 | 6.3670 |
| (−0.068, −0.441, −0.443) | 1.8430 | 1.8427 | 6.3722 | 6.3740 |
| (−0.495, 0.322, −0.011) | 1.9056 | 1.9058 | 6.5808 | 6.5809 |
| (0.474, 0.325, 0.028) | 1.9085 | 1.9083 | 6.5828 | 6.5795 |
| (0.484, 0.365, −0.071) | 1.9129 | 1.9127 | 6.5845 | 6.5861 |
| (0.432, 0.392, 0.057) | 1.9106 | 1.9099 | 6.5900 | 6.5757 |
| (−0.495, 0.322, −0.261) | 1.9027 | 1.9028 | 6.6368 | 6.6345 |
| (0.474, 0.325, −0.222) | 1.9086 | 1.9085 | 6.6052 | 6.6137 |
| (0.484, 0.365, −0.321) | 1.9091 | 1.9089 | 6.6427 | 6.6525 |
| (0.432, 0.392, −0.193) | 1.9146 | 1.9142 | 6.5772 | 6.5878 |
| (−0.495, 0.488, −0.011) | 1.9183 | 1.9182 | 6.5847 | 6.5845 |
| (0.474, 0.491, 0.028) | 1.9172 | 1.9171 | 6.5867 | 6.5835 |
| (0.484, −0.468, −0.071) | 1.9173 | 1.9173 | 6.5839 | 6.5845 |
| (0.432, −0.441, 0.057) | 1.9060 | 1.9061 | 6.5902 | 6.5778 |
| (−0.495, 0.488, 0.239) | 1.9150 | 1.9150 | 6.6176 | 6.6194 |
| (0.474, 0.491, 0.278) | 1.9110 | 1.9109 | 6.6490 | 6.6360 |
| (0.484, −0.468, 0.179) | 1.9142 | 1.9141 | 6.6141 | 6.6063 |
| (0.432, −0.441, 0.307) | 1.8977 | 1.8980 | 6.6413 | 6.6305 |
| (−0.495, 0.488, 0.489) | 1.9100 | 1.9100 | 6.7016 | 6.7050 |
| (0.474, 0.491, −0.472) | 1.9097 | 1.9096 | 6.6742 | 6.6953 |
| (0.484, −0.468, 0.429) | 1.9089 | 1.9089 | 6.6984 | 6.6930 |
| (0.432, −0.441, −0.443) | 1.9017 | 1.9016 | 6.6128 | 6.6463 |

Over all the bands, weighted by how near each level is to its edge, the root mean square miss is 3.5 meV. The series doesn't overshoot the calculated edges.

### Valleys and band edges

A valley is a minimum of a band's distance from the gap. Minima with a barrier of under 15 meV between them count as one valley, which is placed at a point of symmetry if it holds one, and its depth is that of its lowest point. These lie within 0.3 eV of their edge. Copies are those that symmetry makes, less any that are joined in that way, and more copies or bands hold more carriers at the same energy.

| Carriers | k | Depth (eV) | Copies | Bands |
| --- | --- | --- | --- | --- |
| holes | (0.5, 0.5, 0) | 0.000 | 1 | 1 |
| holes | (0.5, 0, 0) | 0.107 | 1 | 1 |
| holes | (0.5, 0, 0.5) | 0.173 | 1 | 1 |
| holes | (0.5, 0.5, 0) | 0.246 | 1 | 1 |
| electrons | (0, 0.5, 0.5) | 0.000 | 1 | 1 |
| electrons | (0, 0, 0) | 0.119 | 1 | 1 |

The highest valence band is 0.16 eV wide among the calculated points, and the lowest conduction band 0.34 eV.

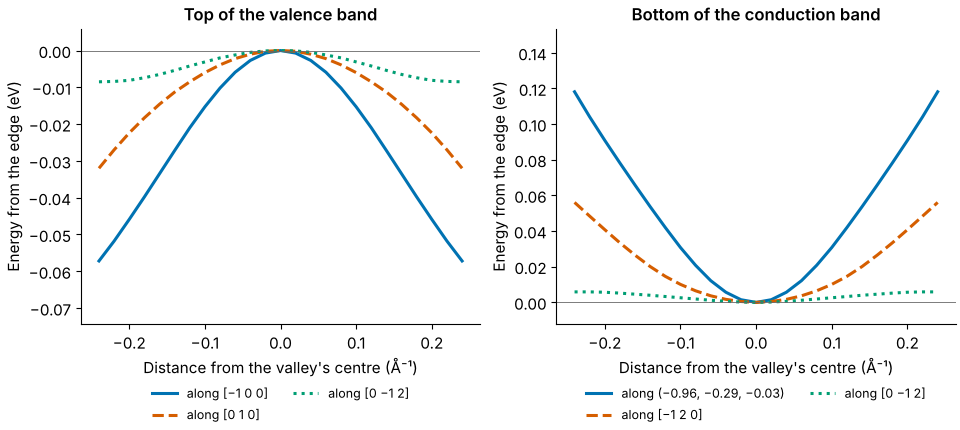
The interpolated bands of K6CaPbSe4O12F2 (F1) near each edge, in r²SCAN, along the three principal axes of that side's conductivity. Thick lines are the band at the edge, and thin ones any of the next three that come into view. The two panels have their own scales.

The band at the holes' edge, in eV from that edge, through k = (0.5, 0.5, 0):

| Distance (Å⁻¹) | Along [−1 0 0] | Along [0 1 0] | Along [0 −1 2] |
| --- | --- | --- | --- |
| −0.24 | −0.0572 | −0.0320 | −0.0085 |
| −0.22 | −0.0518 | −0.0270 | −0.0084 |
| −0.20 | −0.0459 | −0.0224 | −0.0081 |
| −0.18 | −0.0398 | −0.0183 | −0.0074 |
| −0.16 | −0.0335 | −0.0146 | −0.0065 |
| −0.14 | −0.0272 | −0.0113 | −0.0054 |
| −0.12 | −0.0210 | −0.0085 | −0.0042 |
| −0.10 | −0.0153 | −0.0060 | −0.0031 |
| −0.08 | −0.0102 | −0.0039 | −0.0020 |
| −0.06 | −0.0059 | −0.0022 | −0.0012 |
| −0.04 | −0.0027 | −0.0010 | −0.0005 |
| −0.02 | −0.0007 | −0.0002 | −0.0001 |
| 0.00 | 0.0000 | 0.0000 | 0.0000 |
| 0.02 | −0.0007 | −0.0002 | −0.0001 |
| 0.04 | −0.0027 | −0.0010 | −0.0005 |
| 0.06 | −0.0059 | −0.0022 | −0.0012 |
| 0.08 | −0.0102 | −0.0039 | −0.0020 |
| 0.10 | −0.0153 | −0.0060 | −0.0031 |
| 0.12 | −0.0210 | −0.0085 | −0.0042 |
| 0.14 | −0.0272 | −0.0113 | −0.0054 |
| 0.16 | −0.0335 | −0.0146 | −0.0065 |
| 0.18 | −0.0398 | −0.0183 | −0.0074 |
| 0.20 | −0.0459 | −0.0224 | −0.0081 |
| 0.22 | −0.0518 | −0.0270 | −0.0084 |
| 0.24 | −0.0572 | −0.0320 | −0.0085 |

Its rise is its mean move away from the gap at ±0.04 Å⁻¹, and a parabola has m/mₑ = 3.81 eV Å² × k² over that rise. These masses are the fitted series' at this one point, and the next section's average over all the warm carriers. A rise that is smaller than the fit's miss of 3.5 meV gives only a rough one.

| Along | Rise (meV) | Mass (mₑ) |
| --- | --- | --- |
| [−1 0 0] | 2.70 | 2.3 |
| [0 1 0] | 1.00 | 6.1 |
| [0 −1 2] | 0.50 | 12 |

The band at the electrons' edge, in eV from that edge, through k = (0, 0.5, 0.5):

| Distance (Å⁻¹) | Along (−0.96, −0.29, −0.03) | Along [−1 2 0] | Along [0 −1 2] |
| --- | --- | --- | --- |
| −0.24 | 0.1181 | 0.0560 | 0.0058 |
| −0.22 | 0.1040 | 0.0483 | 0.0058 |
| −0.20 | 0.0908 | 0.0407 | 0.0056 |
| −0.18 | 0.0781 | 0.0333 | 0.0051 |
| −0.16 | 0.0657 | 0.0264 | 0.0045 |
| −0.14 | 0.0536 | 0.0200 | 0.0039 |
| −0.12 | 0.0419 | 0.0145 | 0.0032 |
| −0.10 | 0.0307 | 0.0100 | 0.0025 |
| −0.08 | 0.0207 | 0.0064 | 0.0018 |
| −0.06 | 0.0121 | 0.0036 | 0.0011 |
| −0.04 | 0.0056 | 0.0016 | 0.0005 |
| −0.02 | 0.0014 | 0.0004 | 0.0001 |
| 0.00 | −0.0001 | −0.0001 | −0.0001 |
| 0.02 | 0.0014 | 0.0004 | 0.0001 |
| 0.04 | 0.0056 | 0.0016 | 0.0005 |
| 0.06 | 0.0121 | 0.0036 | 0.0011 |
| 0.08 | 0.0207 | 0.0064 | 0.0018 |
| 0.10 | 0.0307 | 0.0100 | 0.0025 |
| 0.12 | 0.0419 | 0.0145 | 0.0032 |
| 0.14 | 0.0536 | 0.0200 | 0.0039 |
| 0.16 | 0.0657 | 0.0264 | 0.0045 |
| 0.18 | 0.0781 | 0.0333 | 0.0051 |
| 0.20 | 0.0908 | 0.0407 | 0.0056 |
| 0.22 | 0.1040 | 0.0483 | 0.0058 |
| 0.24 | 0.1181 | 0.0560 | 0.0058 |

Its rises and masses are found in the same way. A rise that is smaller than the fit's miss gives only a rough mass.

| Along | Rise (meV) | Mass (mₑ) |
| --- | --- | --- |
| (−0.96, −0.29, −0.03) | 5.70 | 1.1 |
| [−1 2 0] | 1.70 | 3.6 |
| [0 −1 2] | 0.60 | 10 |

### Effective masses

The mass that counts for conduction averages over every valley and band that the carriers occupy. With one time τ between collisions, σ = ne²τ/m, so the calculated σ/τ and n give the tensor 1/m without any knowledge of τ.

For holes at 300 K, BoltzTraP2 returned these densities and conductivities, with σ/τ in 10¹⁶ S/(m s):

| Fermi level into the band (eV) | Holes per cm³ | xx | xy | xz | yy | yz | zz |
| --- | --- | --- | --- | --- | --- | --- | --- |
| −0.260 | 1.32×10¹⁶ | 0.0096 | −0.0007 | −0.0002 | 0.0046 | 0.0002 | 0.0011 |
| −0.240 | 2.87×10¹⁶ | 0.0208 | −0.0014 | −0.0005 | 0.0099 | 0.0004 | 0.0024 |
| −0.220 | 6.23×10¹⁶ | 0.0451 | −0.0031 | −0.0010 | 0.0215 | 0.0008 | 0.0053 |
| −0.200 | 1.35×10¹⁷ | 0.0977 | −0.0067 | −0.0022 | 0.0466 | 0.0017 | 0.0115 |
| −0.180 | 2.93×10¹⁷ | 0.2117 | −0.0145 | −0.0049 | 0.1009 | 0.0037 | 0.0249 |
| −0.160 | 6.34×10¹⁷ | 0.4587 | −0.0314 | −0.0105 | 0.2186 | 0.0080 | 0.0540 |
| −0.140 | 1.37×10¹⁸ | 0.9930 | −0.0679 | −0.0227 | 0.4734 | 0.0174 | 0.1170 |
| −0.120 | 2.97×10¹⁸ | 2.1466 | −0.1463 | −0.0490 | 1.0234 | 0.0375 | 0.2529 |
| −0.100 | 6.41×10¹⁸ | 4.6254 | −0.3129 | −0.1052 | 2.2061 | 0.0809 | 0.5451 |
| −0.080 | 1.38×10¹⁹ | 9.8991 | −0.6586 | −0.2233 | 4.7250 | 0.1735 | 1.1667 |
| −0.060 | 2.93×10¹⁹ | 20.8883 | −1.3406 | −0.4630 | 9.9865 | 0.3676 | 2.4627 |
| −0.040 | 6.09×10¹⁹ | 42.8485 | −2.5415 | −0.9177 | 20.5520 | 0.7601 | 5.0578 |

Between those rows, the 1.0×10¹⁷ holes per cm³ of a net doping of 10¹⁷ have this σ/τ, in the same unit:

```
    0.072390    -0.004965    -0.001659
   -0.004965     0.034504     0.001265
   -0.001659     0.001265     0.008528
```

Dividing by ne²/mₑ = 0.2818, also in that unit, gives 1/m in 1/mₑ:

```
    0.25689    -0.01762    -0.00589
   -0.01762     0.12244     0.00449
   -0.00589     0.00449     0.03026
```

Its principal masses are 3.9 along [1 0 0], 8.3 along [0 1 0] and over 30 along [0 −1 2]. The conductivity mass of grains side by side is their harmonic mean, 7.32 mₑ. The Fermi level lies 0.208 eV from the edge, inside the gap, where one parabolic band of free electrons would hold 8.12×10¹⁵ per cm³. The density-of-states mass is therefore (1.00×10¹⁷/8.12×10¹⁵)^(2/3) = 5.33 mₑ.

With four different tenths of the k-points left out of the fit, though never the two at the edges, the conductivity mass is 7.391, 7.310, 7.338 and 7.395. Its largest change, 0.071 mₑ, is taken as the error from the sampling.

For electrons at 300 K, BoltzTraP2 returned these densities and conductivities, with σ/τ in 10¹⁶ S/(m s):

| Fermi level into the band (eV) | Electrons per cm³ | xx | xy | xz | yy | yz | zz |
| --- | --- | --- | --- | --- | --- | --- | --- |
| −0.250 | 1.08×10¹⁶ | 0.0160 | 0.0027 | 0.0004 | 0.0079 | 0.0002 | 0.0007 |
| −0.230 | 2.35×10¹⁶ | 0.0346 | 0.0060 | 0.0008 | 0.0171 | 0.0004 | 0.0016 |
| −0.210 | 5.10×10¹⁶ | 0.0751 | 0.0129 | 0.0018 | 0.0370 | 0.0009 | 0.0035 |
| −0.190 | 1.10×10¹⁷ | 0.1627 | 0.0280 | 0.0040 | 0.0801 | 0.0020 | 0.0077 |
| −0.170 | 2.39×10¹⁷ | 0.3527 | 0.0606 | 0.0086 | 0.1735 | 0.0043 | 0.0166 |
| −0.150 | 5.18×10¹⁷ | 0.7639 | 0.1313 | 0.0186 | 0.3758 | 0.0094 | 0.0359 |
| −0.130 | 1.12×10¹⁸ | 1.6533 | 0.2839 | 0.0402 | 0.8131 | 0.0203 | 0.0778 |
| −0.110 | 2.42×10¹⁸ | 3.5716 | 0.6126 | 0.0866 | 1.7552 | 0.0439 | 0.1680 |
| −0.090 | 5.22×10¹⁸ | 7.6852 | 1.3148 | 0.1855 | 3.7707 | 0.0942 | 0.3618 |
| −0.070 | 1.12×10¹⁹ | 16.4002 | 2.7906 | 0.3916 | 8.0192 | 0.2002 | 0.7728 |
| −0.050 | 2.35×10¹⁹ | 34.4134 | 5.7891 | 0.8039 | 16.7042 | 0.4167 | 1.6249 |
| −0.030 | 4.79×10¹⁹ | 69.9211 | 11.4887 | 1.5633 | 33.4218 | 0.8323 | 3.3149 |
| −0.010 | 9.29×10¹⁹ | 134.4610 | 21.0937 | 2.7687 | 62.2977 | 1.5482 | 6.4194 |

Between those rows, the 1.0×10¹⁷ electrons per cm³ of a net doping of 10¹⁷ have this σ/τ, in the same unit:

```
    0.147340     0.025327     0.003589
    0.025327     0.072514     0.001811
    0.003589     0.001811     0.006926
```

Dividing by ne²/mₑ = 0.2818, also in that unit, gives 1/m in 1/mₑ:

```
    0.52286     0.08988     0.01274
    0.08988     0.25733     0.00643
    0.01274     0.00643     0.02458
```

Its principal masses are 1.8 along (0.96, 0.29, 0.03), 4.4 along [−1 2 0] and over 30 along [0 −1 2]. The conductivity mass of grains side by side is their harmonic mean, 3.73 mₑ. The Fermi level lies 0.193 eV from the edge, inside the gap, where one parabolic band of free electrons would hold 1.46×10¹⁶ per cm³. The density-of-states mass is therefore (1.00×10¹⁷/1.46×10¹⁶)^(2/3) = 3.61 mₑ.

With four different tenths of the k-points left out of the fit, though never the two at the edges, the conductivity mass is 3.701, 3.704, 3.759 and 3.657. Its largest change, 0.070 mₑ, is taken as the error from the sampling. BoltzTraP2's four fits and sums, for both carriers, took 25 s on 4 CPUs (Intel Xeon @ 2.80GHz).

Hotter carriers reach further from the edge, where a band is no longer a parabola and other valleys begin:

| Carriers | T (K) | Lightest | Middle | Heaviest | Conductivity mass | Density-of-states mass |
| --- | --- | --- | --- | --- | --- | --- |
| holes | 300 | 3.86 | 8.31 | over 30 | 7.32 | 5.33 |
| holes | 600 | 6.68 | 14.3 | over 30 | 12.4 | 5.10 |
| holes | 900 | 10.3 | 22.9 | over 30 | 18.7 | 5.04 |
| electrons | 300 | 1.82 | 4.35 | over 30 | 3.73 | 3.61 |
| electrons | 600 | 2.07 | 7.50 | over 30 | 4.67 | 3.30 |
| electrons | 900 | 2.36 | 12.0 | over 30 | 5.58 | 3.14 |

### Polarons

A carrier in a polar crystal polarises the ions round it, and drags that cloud along. The coupling comes from the gap between the electronic permittivity ε∞ and the static one ε₀, which were calculated with the infrared response:

```
    2.980     0.071    -0.002
    0.071     2.745    -0.020
   -0.002    -0.020     3.012
```

```
   14.654     2.055     5.711
    2.055     8.405     1.366
    5.711     1.366    15.495
```

For long waves along x, y and z the longitudinal modes are the zeros of ε(ω), and each contributes a part of 1/ε∞ − 1/ε₀, here divided by three for the mean over the directions. The strongest are:

| Wave along | Energy (meV) | Frequency (THz) | Part of 1/ε∞ − 1/ε₀ |
| --- | --- | --- | --- |
| x | 24.5 | 5.93 | 0.0202 |
| y | 37.6 | 9.10 | 0.0200 |
| x | 100.1 | 24.21 | 0.0140 |
| z | 100.4 | 24.28 | 0.0111 |
| y | 57.0 | 13.78 | 0.0090 |
| z | 1.8 | 0.43 | 0.0078 |
| z | 23.2 | 5.62 | 0.0062 |
| y | 25.0 | 6.04 | 0.0062 |
| z | 24.2 | 5.86 | 0.0059 |
| x | 33.8 | 8.17 | 0.0058 |
| y | 105.8 | 25.59 | 0.0056 |
| x | 1.7 | 0.41 | 0.0055 |
| z | 33.6 | 8.11 | 0.0051 |
| z | 46.9 | 11.34 | 0.0037 |
| z | 32.7 | 7.90 | 0.0035 |
| y | 27.1 | 6.56 | 0.0033 |
| x | 46.8 | 11.32 | 0.0033 |
| x | 32.6 | 7.88 | 0.0032 |
| z | 49.6 | 12.00 | 0.0029 |
| y | 26.1 | 6.31 | 0.0029 |
| z | 29.3 | 7.09 | 0.0027 |
| y | 23.3 | 5.63 | 0.0026 |
| x | 34.2 | 8.28 | 0.0024 |
| y | 51.9 | 12.56 | 0.0024 |
| y | 1.6 | 0.38 | 0.0022 |
| z | 103.0 | 24.91 | 0.0021 |
| z | 26.1 | 6.32 | 0.0021 |
| z | 99.1 | 23.97 | 0.0021 |
| x | 49.5 | 11.97 | 0.0020 |
| x | 16.5 | 3.99 | 0.0019 |

All of them add up to 0.2601. They are replaced by the one phonon that a slow carrier would absorb as often, which is 22.6 meV at 300 K.

For holes, with their conductivity mass at 300 K, Fröhlich's coupling is α = (1/ε∞ − 1/ε₀) √(m Ry/ħω) = 0.2601 × √(7.32 × 13.606/0.0226) = 17.26. Feynman's model ties the carrier by a spring to a second particle that stands for the cloud, and chooses its two frequencies v and w, in units of ω, to make the energy least. At 0 K they are 40.39 and 1.06, which binds the polaron by 780 meV. At 300 K the free energy is least for 45.38 and 2.15. The length √(ħ/mω) is 6.8 Å, so the radius is 6.8 × √(3v/(2(v² − w²))) = 1.2 Å. That is under 5 Å, no more than a few bonds, so the continuum fails: its binding isn't to be believed, and its mass and mobility aren't given. Such a carrier is likely to trap itself on one site and move by hopping.

For electrons, with their conductivity mass at 300 K, Fröhlich's coupling is α = (1/ε∞ − 1/ε₀) √(m Ry/ħω) = 0.2601 × √(3.73 × 13.606/0.0226) = 12.31. Feynman's model ties the carrier by a spring to a second particle that stands for the cloud, and chooses its two frequencies v and w, in units of ω, to make the energy least. At 0 K they are 19.72 and 1.12, which binds the polaron by 429 meV. At 300 K the free energy is least for 25.39 and 3.03. The length √(ħ/mω) is 9.5 Å, so the radius is 9.5 × √(3v/(2(v² − w²))) = 2.3 Å. That is under 5 Å, no more than a few bonds, so the continuum fails: its binding isn't to be believed, and its mass and mobility aren't given. Such a carrier is likely to trap itself on one site and move by hopping.

| Carriers | T (K) | Phonon (meV) | α | v | w | Radius (Å) |
| --- | --- | --- | --- | --- | --- | --- |
| holes | 300 | 22.6 | 17.26 | 45.38 | 2.15 | 1.2 |
| holes | 600 | 23.4 | 16.98 | 48.51 | 5.47 | 1.2 |
| holes | 900 | 23.3 | 17.01 | 54.43 | 10.22 | 1.1 |
| electrons | 300 | 22.6 | 12.31 | 25.39 | 3.03 | 2.3 |
| electrons | 600 | 23.4 | 12.11 | 30.75 | 7.87 | 2.1 |
| electrons | 900 | 23.3 | 12.13 | 38.20 | 13.80 | 2.0 |

The model takes one round, parabolic band, with its mass at 300 K in every row, and one phonon, and leaves out the short-range pull of the lattice, which can trap a carrier even where the radius is large.

### The undoped crystal, and its dopants

A band holds carriers as N = 2(m kT/2πħ²)^(3/2) levels at its edge would, with m the density-of-states mass above. Heat then excites nᵢ = √(N_c N_v) exp(−E_g/2kT) of each kind. The gap is 4.447 + 2.526 = 6.973 eV, with the correction from the dielectric-dependent hybrid of r²SCAN, and is kept at its value for atoms at rest. Hybrids differ in how much exact exchange they mix in, and so in the gap. In the calculation of this polymorph's optics, HSE06 widens it by 5.281 − 4.443 = 0.838 eV. That would multiply nᵢ at 300 K by exp((2.526 − 0.838) eV/2kT), which is about 1.5×10¹⁴, and shows how uncertain nᵢ is.

| T (K) | N_c (per cm³) | N_v (per cm³) | E_g/2kT | nᵢ (per cm³) | Fermi level above the valence top (eV) |
| --- | --- | --- | --- | --- | --- |
| 300 | 1.72×10²⁰ | 3.09×10²⁰ | 134.86 | 6.21×10⁻³⁹ | 3.494 |
| 600 | 4.26×10²⁰ | 8.17×10²⁰ | 67.43 | 3.06×10⁻⁹ | 3.503 |
| 900 | 7.26×10²⁰ | 1.47×10²¹ | 44.95 | 31.0 | 3.514 |

A singly charged acceptor that kept the band's shape would hold one of its holes as a hydrogen atom does. With the mean static permittivity of 12.85, it is bound by 13.606 eV × 7.32/12.85² = 603 meV, at a radius of 0.529 Å × 12.85/7.32 = 0.93 Å. That is under 5 Å, too small for this picture, so the real level depends on the dopant and is likely to be deep.

A singly charged donor that kept the band's shape would hold one of its electrons as a hydrogen atom does. With the mean static permittivity of 12.85, it is bound by 13.606 eV × 3.73/12.85² = 307 meV, at a radius of 0.529 Å × 12.85/3.73 = 1.8 Å. That is under 5 Å, too small for this picture, so the real level depends on the dopant and is likely to be deep.

### Limits

A mass's error bar is its largest change when a tenth of the k-points is left out of the fit. That covers the sampling alone, and not the functional or the model. Spin–orbit coupling is left out of F1-1, though heavy elements make up much of a band edge in the run that relaxed the cell, so that side's mass is uncertain. No Boltzmann mobility is given for holes. The holes' conductivity mass is over 3 electron masses, so they would go only about an atomic spacing between collisions, and band transport doesn't describe them. No Boltzmann mobility is given for electrons. The electrons' conductivity mass is over 3 electron masses, so they would go only about an atomic spacing between collisions, and band transport doesn't describe them. Whether the crystal can be doped is a question for its defects.
